# Polymorphs under pressure: K2Na2Ca10Ag3HgCl28, polymorph F1

DFT here is VASP in r²SCAN+rVV10.

The nominal charges in K2Na2Ca10Ag3HgCl28 are K +1, Na +1, Ca +2, Ag +1, Hg +1 and Cl -1.

## The polymorphs of K2Na2Ca10Ag3HgCl28 under pressure

Pressure favours the denser polymorph, since its free energy rises at a rate equal to its volume. All are counted from F1, which has the lowest free energy at 300 K among those calculated in DFT, though it need not have the lowest static energy. To first order, one that lies ΔF above it and differs in volume by ΔV overtakes it at P = −ΔF/ΔV, where one GPa times one Å³ is 6.2415 meV. The static energy ΔE gives a second estimate, without vibrations or the orderings' entropy.

No new runs are needed for this. A static energy is that of the polymorph's lowest state, as it was relaxed for the ranking in r²SCAN+rVV10 without a U and with spins started parallel in those that keep moments, with no spin–orbit coupling, and a volume is the mean over its states by their shares at 300 K. The free energies are those of the polymorphs' ranking, which adds the learned potential's harmonic vibrations and the orderings' entropy to DFT's energies. A relaxation settles a volume only roughly, so a ΔV within a chosen 0.5%, here 0.127 Å³/atom, is taken to leave the crossing unresolved.

| polymorph | volume (Å³/atom) | ΔV (Å³/atom) | ΔF at 300 K (meV/atom) | static ΔE (meV/atom) | crossing at 300 K (GPa) | static crossing (GPa) |
| --- | --- | --- | --- | --- | --- | --- |
| F1 | 25.480 | 0.000 | 0.00 | 0.00 | — | — |
| F3-1 | 26.189 | +0.709 | +0.53 | +1.53 | none | none |
| S68 | 25.931 | +0.451 | +2.05 | +3.92 | none | none |
| S56 | 25.937 | +0.457 | +2.32 | +3.65 | none | none |
| F2 | 26.444 | +0.964 | +2.43 | +3.85 | none | none |
| S15 | 26.278 | +0.798 | +2.97 | +4.79 | none | none |
| F1-6 | 25.996 | +0.516 | +3.42 | +1.85 | none | none |
| F2-10 | 26.474 | +0.994 | +3.70 | +5.06 | none | none |
| F3 | 26.267 | +0.787 | +3.81 | +5.06 | none | none |
| S91 | 26.079 | +0.599 | +4.32 | +6.42 | none | none |
| S163 | 25.798 | +0.318 | +7.92 | +5.70 | none | none |
| S1410 | 24.380 | -1.100 | +9.84 | +9.57 | 1.43 | 1.39 |
| S811 | 25.673 | +0.193 | +11.89 | +11.36 | none | none |

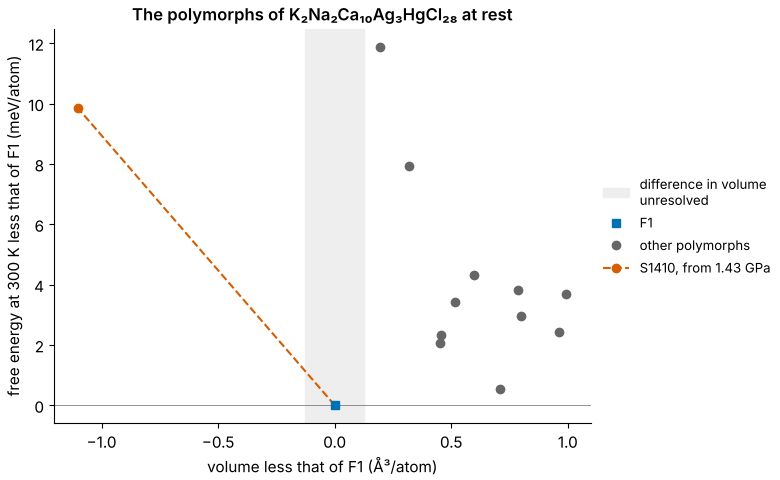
Each polymorph's free energy at 300 K against its static volume, both counted from those of F1. Pressure favours the points to the left. A dashed line leads to each polymorph that takes over, and its steepness is proportional to the pressure at which it does.

First order neglects that two polymorphs may compress differently, so it holds only at a pressure that is small beside the bulk modulus. That of F1 is 31.1 GPa, and the order is followed to a fifth of it, 6.2 GPa. At 300 K, S1410 takes over from F1 at 9.84/(1.100 × 6.2415) = 1.43 GPa. Moving their difference in volume by 0.127 either way makes that 1.28 to 1.62 GPa, and each meV per atom of error in their free energies moves it by 0.15 GPa.

### How far to trust it

The thermal terms are the learned potential's and harmonic, which is poor for a polymorph with soft modes, and nothing here measures their error. The volumes are static ones at rest, so thermal expansion is left out. Only polymorphs that were calculated in DFT are compared, so a denser one that is high at rest would be missed, and so would decomposition into other compounds. The first-order comparison has no U, whose effect on that order wasn't calculated.
